# The melt: density, structure, diffusion, conductivity and viscosity: Fe5Pd4O2F14, polymorph S1

The nominal charges in Fe5Pd4O2F14 are Fe +2, Pd +2, O -2 and F -1.

Classical molecular dynamics of the melt in a learned interatomic potential, with diffusion from mean squared displacements and viscosity from the Green–Kubo relation. A melt has no memory of a polymorph, so this holds for the composition. The box holds 450 atoms for 82 ps, so the melt cannot part into two liquids or lose a gas as a real one might, and diffusion in so small a box is somewhat too slow. The nuclei are classical, and the potential has no explicit electrons.

A box of 450 atoms was melted at 1800 K and drawn out into a cube. Copies were run at 1.05, 1.2 and 1.35 times 1440 K, from which a slab of polymorph S1 showed signs of melting beside its melt in the runs on the crystal. The melting point may lie well below that. Each settled for 12 ps and was measured for 20 ps at zero pressure, and then ran for 50 ps at its mean volume with a weak thermostat. The time step was 2 fs.

A run is left out if it swelled to over 2.5 times the volume of the crystal at rest, as when something boils off, or if its volume drifted steadily by over 6% from the first three tenths of the measured stretch to the last three. So is any run hotter than one that swelled.

| T (K) | Volume over the crystal's | Drift (%) | Kept |
| --- | --- | --- | --- |
| 1510 | 1.11 ± 0.01 | 0.2 | yes |
| 1730 | 1.16 ± 0.02 | 1.9 | yes |
| 1940 | 1.24 ± 0.01 | 0.4 | yes |

## Density and heat capacity

The enthalpy is measured from the crystal at rest, whose volume is 14.20 Å³ per atom. Errors are from five blocks, and are doubled, since a melt's blocks are correlated. The density is 1.66054 × 40.115/V, where 40.115 is the mean atomic mass.

| T set (K) | T found (K) | Enthalpy (meV/atom) | V (Å³/atom) | Density (g/cm³) |
| --- | --- | --- | --- | --- |
| 1510 | 1507 | 580.1 ± 10.8 | 15.74 ± 0.11 | 4.231 ± 0.030 |
| 1730 | 1739 | 664.3 ± 1.2 | 16.48 ± 0.24 | 4.042 ± 0.058 |
| 1940 | 1924 | 759.9 ± 9.6 | 17.61 ± 0.08 | 3.782 ± 0.017 |

A melt that is still settling, or boiling, shows a drift. These are successive tenths of each measured stretch, as the enthalpy and V.

| Tenth | 1510 K | 1730 K | 1940 K |
| --- | --- | --- | --- |
| 1 | 606.3, 15.73 | 659.8, 16.23 | 754.2, 17.45 |
| 2 | 584.5, 15.78 | 669.0, 16.40 | 743.3, 17.60 |
| 3 | 584.3, 15.95 | 665.7, 16.28 | 738.3, 17.69 |
| 4 | 591.1, 15.75 | 660.1, 16.61 | 766.6, 17.80 |
| 5 | 563.9, 15.41 | 663.9, 16.26 | 775.5, 17.66 |
| 6 | 569.0, 15.65 | 662.4, 16.25 | 774.1, 17.63 |
| 7 | 564.8, 15.62 | 671.1, 16.95 | 760.9, 17.35 |
| 8 | 574.8, 15.93 | 661.2, 16.90 | 752.6, 17.72 |
| 9 | 579.5, 15.96 | 664.8, 16.37 | 764.4, 17.81 |
| 10 | 583.1, 15.65 | 665.3, 16.55 | 769.5, 17.41 |

A straight line's slope is Σ (T − T̄) y / Σ (T − T̄)², with the temperatures found, and its error is from the points' errors or their scatter, whichever is larger. With y = ln V the expansion is 23.22/87313 = 266 ± 46 × 10⁻⁶/K, and with y the enthalpy the heat capacity is 37399/87313 = 0.4283 meV/K per atom, or 4.97 ± 0.51 k.

## Structure

g(r) is the density of one element's atoms at a distance r from another's, over their mean density. It was gathered in steps of 0.05 Å, and is printed in steps of 0.1 Å from the first that isn't empty.

At 1510 K:

| r (Å) | O–O | O–F | O–Fe | O–Pd | F–F | F–Fe | F–Pd | Fe–Fe | Fe–Pd | Pd–Pd |
| --- | --- | --- | --- | --- | --- | --- | --- | --- | --- | --- |
| 1.55 | 0 | 0 | 0.01 | 0 | 0 | 0.01 | 0 | 0 | 0 | 0 |
| 1.65 | 0 | 0 | 0.80 | 0.04 | 0 | 0.52 | 0 | 0 | 0 | 0 |
| 1.75 | 0 | 0 | 3.88 | 1.09 | 0 | 3.59 | 0.01 | 0 | 0 | 0 |
| 1.85 | 0 | 0 | 5.22 | 6.29 | 0 | 7.13 | 0.12 | 0 | 0 | 0 |
| 1.95 | 0 | 0 | 3.94 | 11.37 | 0 | 6.62 | 0.46 | 0 | 0 | 0 |
| 2.05 | 0 | 0 | 2.01 | 10.09 | 0.03 | 4.22 | 0.80 | 0 | 0 | 0 |
| 2.15 | 0.04 | 0.03 | 0.95 | 6.10 | 0.18 | 2.38 | 0.91 | 0 | 0 | 0 |
| 2.25 | 0.15 | 0.12 | 0.38 | 3.19 | 0.49 | 1.24 | 0.80 | 0 | 0 | 0.15 |
| 2.35 | 0.34 | 0.34 | 0.20 | 2.08 | 1.02 | 0.76 | 0.65 | 0 | 0.01 | 1.20 |
| 2.45 | 0.73 | 0.57 | 0.14 | 1.38 | 1.60 | 0.51 | 0.57 | 0 | 0.05 | 3.43 |
| 2.55 | 1.31 | 0.87 | 0.14 | 1.10 | 2.06 | 0.36 | 0.51 | 0.02 | 0.06 | 5.98 |
| 2.65 | 2.00 | 1.18 | 0.09 | 0.95 | 2.26 | 0.34 | 0.49 | 0.03 | 0.11 | 6.98 |
| 2.75 | 2.07 | 1.33 | 0.07 | 1.02 | 2.28 | 0.31 | 0.47 | 0.13 | 0.16 | 7.04 |
| 2.85 | 1.92 | 1.41 | 0.09 | 1.23 | 2.07 | 0.32 | 0.44 | 0.30 | 0.26 | 5.94 |
| 2.95 | 2.32 | 1.37 | 0.10 | 1.21 | 1.90 | 0.35 | 0.46 | 0.44 | 0.33 | 5.08 |
| 3.05 | 1.94 | 1.24 | 0.10 | 1.31 | 1.66 | 0.38 | 0.46 | 0.77 | 0.43 | 4.21 |
| 3.15 | 1.75 | 1.09 | 0.14 | 1.49 | 1.42 | 0.46 | 0.50 | 1.04 | 0.54 | 3.65 |
| 3.25 | 1.73 | 0.99 | 0.18 | 1.70 | 1.23 | 0.51 | 0.49 | 1.43 | 0.65 | 3.02 |
| 3.35 | 1.54 | 0.87 | 0.24 | 1.72 | 1.10 | 0.62 | 0.51 | 1.58 | 0.79 | 2.81 |
| 3.45 | 1.21 | 0.77 | 0.28 | 1.66 | 1.00 | 0.73 | 0.53 | 1.85 | 0.90 | 2.38 |
| 3.55 | 1.21 | 0.72 | 0.38 | 1.73 | 0.93 | 0.82 | 0.52 | 2.27 | 0.93 | 2.12 |
| 3.65 | 1.51 | 0.69 | 0.44 | 1.74 | 0.93 | 0.93 | 0.57 | 2.47 | 0.94 | 1.88 |
| 3.75 | 1.80 | 0.67 | 0.52 | 1.68 | 0.92 | 1.06 | 0.57 | 2.40 | 0.93 | 1.84 |
| 3.85 | 2.56 | 0.72 | 0.63 | 1.75 | 0.91 | 1.14 | 0.57 | 2.01 | 0.88 | 1.68 |
| 3.95 | 2.56 | 0.75 | 0.70 | 1.63 | 0.89 | 1.22 | 0.62 | 1.63 | 0.79 | 1.59 |
| 4.05 | 2.40 | 0.73 | 0.81 | 1.68 | 0.85 | 1.32 | 0.63 | 1.18 | 0.75 | 1.60 |
| 4.15 | 1.88 | 0.70 | 0.94 | 1.72 | 0.81 | 1.35 | 0.67 | 0.90 | 0.66 | 1.50 |
| 4.25 | 1.50 | 0.68 | 1.01 | 1.78 | 0.81 | 1.44 | 0.72 | 0.76 | 0.66 | 1.54 |
| 4.35 | 1.27 | 0.68 | 1.06 | 1.83 | 0.84 | 1.45 | 0.75 | 0.74 | 0.61 | 1.62 |
| 4.45 | 1.19 | 0.68 | 1.12 | 2.03 | 0.86 | 1.42 | 0.79 | 0.74 | 0.59 | 1.84 |
| 4.55 | 1.10 | 0.68 | 1.16 | 2.07 | 0.90 | 1.38 | 0.82 | 0.76 | 0.61 | 1.92 |
| 4.65 | 1.14 | 0.73 | 1.13 | 1.98 | 0.96 | 1.32 | 0.85 | 0.81 | 0.59 | 1.95 |
| 4.75 | 1.22 | 0.74 | 1.07 | 1.81 | 1.02 | 1.24 | 0.87 | 0.85 | 0.61 | 2.15 |
| 4.85 | 1.17 | 0.81 | 1.07 | 1.77 | 1.07 | 1.16 | 0.86 | 0.93 | 0.63 | 2.16 |
| 4.95 | 1.14 | 0.85 | 1.08 | 1.72 | 1.11 | 1.09 | 0.85 | 0.94 | 0.65 | 2.25 |
| 5.05 | 1.22 | 0.90 | 0.96 | 1.69 | 1.16 | 1.03 | 0.84 | 0.96 | 0.63 | 2.29 |
| 5.15 | 1.25 | 0.89 | 0.96 | 1.50 | 1.17 | 1.00 | 0.84 | 0.99 | 0.67 | 2.23 |
| 5.25 | 1.22 | 0.97 | 0.91 | 1.51 | 1.19 | 0.98 | 0.82 | 1.06 | 0.70 | 2.15 |
| 5.35 | 1.17 | 0.98 | 0.89 | 1.45 | 1.19 | 0.97 | 0.80 | 1.08 | 0.73 | 2.09 |
| 5.45 | 1.19 | 0.98 | 0.84 | 1.42 | 1.19 | 0.94 | 0.80 | 1.11 | 0.76 | 1.95 |
| 5.55 | 1.28 | 0.98 | 0.90 | 1.37 | 1.17 | 0.95 | 0.79 | 1.16 | 0.81 | 1.87 |
| 5.65 | 1.26 | 0.98 | 0.86 | 1.37 | 1.13 | 0.96 | 0.80 | 1.14 | 0.82 | 1.76 |
| 5.75 | 1.24 | 0.95 | 0.83 | 1.40 | 1.11 | 0.94 | 0.81 | 1.12 | 0.84 | 1.66 |
| 5.85 | 1.28 | 0.97 | 0.80 | 1.37 | 1.08 | 0.95 | 0.80 | 1.11 | 0.86 | 1.55 |
| 5.95 | 1.22 | 0.94 | 0.79 | 1.31 | 1.06 | 0.95 | 0.81 | 1.13 | 0.91 | 1.48 |

At 1730 K:

| r (Å) | O–O | O–F | O–Fe | O–Pd | F–F | F–Fe | F–Pd | Fe–Fe | Fe–Pd | Pd–Pd |
| --- | --- | --- | --- | --- | --- | --- | --- | --- | --- | --- |
| 1.55 | 0 | 0 | 0.05 | 0 | 0 | 0.01 | 0 | 0 | 0 | 0 |
| 1.65 | 0 | 0 | 1.09 | 0.06 | 0 | 0.75 | 0 | 0 | 0 | 0 |
| 1.75 | 0 | 0 | 4.15 | 1.35 | 0 | 4.09 | 0.02 | 0 | 0 | 0 |
| 1.85 | 0 | 0 | 5.46 | 6.67 | 0 | 6.99 | 0.17 | 0 | 0 | 0 |
| 1.95 | 0 | 0 | 3.85 | 10.87 | 0.01 | 6.30 | 0.58 | 0 | 0 | 0 |
| 2.05 | 0.02 | 0.01 | 1.82 | 9.80 | 0.06 | 3.99 | 0.92 | 0 | 0 | 0 |
| 2.15 | 0 | 0.04 | 0.99 | 5.82 | 0.19 | 2.31 | 0.97 | 0 | 0 | 0 |
| 2.25 | 0.18 | 0.15 | 0.46 | 3.76 | 0.54 | 1.34 | 0.83 | 0 | 0.01 | 0.22 |
| 2.35 | 0.21 | 0.34 | 0.29 | 2.26 | 1.01 | 0.82 | 0.69 | 0 | 0.02 | 1.26 |
| 2.45 | 0.57 | 0.59 | 0.19 | 1.49 | 1.54 | 0.55 | 0.63 | 0.02 | 0.06 | 3.50 |
| 2.55 | 1.13 | 0.96 | 0.11 | 1.26 | 1.93 | 0.43 | 0.55 | 0.03 | 0.06 | 5.81 |
| 2.65 | 1.32 | 1.15 | 0.10 | 1.18 | 2.09 | 0.38 | 0.49 | 0.07 | 0.14 | 6.78 |
| 2.75 | 1.73 | 1.32 | 0.09 | 1.18 | 2.13 | 0.35 | 0.48 | 0.14 | 0.17 | 6.62 |
| 2.85 | 1.89 | 1.29 | 0.09 | 1.23 | 2.03 | 0.35 | 0.47 | 0.30 | 0.25 | 5.72 |
| 2.95 | 1.78 | 1.33 | 0.11 | 1.34 | 1.87 | 0.38 | 0.46 | 0.54 | 0.36 | 5.04 |
| 3.05 | 1.77 | 1.23 | 0.11 | 1.44 | 1.62 | 0.44 | 0.47 | 0.80 | 0.44 | 4.45 |
| 3.15 | 1.73 | 1.16 | 0.13 | 1.69 | 1.45 | 0.50 | 0.47 | 1.15 | 0.59 | 3.69 |
| 3.25 | 1.64 | 1.04 | 0.19 | 1.74 | 1.29 | 0.54 | 0.49 | 1.33 | 0.64 | 3.35 |
| 3.35 | 1.34 | 0.92 | 0.23 | 1.67 | 1.14 | 0.64 | 0.50 | 1.72 | 0.73 | 2.83 |
| 3.45 | 1.36 | 0.83 | 0.26 | 1.75 | 1.08 | 0.74 | 0.50 | 1.94 | 0.78 | 2.60 |
| 3.55 | 1.32 | 0.74 | 0.35 | 1.76 | 1.01 | 0.81 | 0.52 | 2.13 | 0.81 | 2.28 |
| 3.65 | 1.44 | 0.68 | 0.42 | 1.82 | 0.95 | 0.92 | 0.53 | 2.30 | 0.85 | 2.08 |
| 3.75 | 1.93 | 0.71 | 0.49 | 1.79 | 0.94 | 1.02 | 0.58 | 2.26 | 0.82 | 1.95 |
| 3.85 | 2.50 | 0.70 | 0.57 | 1.88 | 0.90 | 1.08 | 0.58 | 1.95 | 0.85 | 1.82 |
| 3.95 | 2.41 | 0.72 | 0.66 | 1.73 | 0.88 | 1.17 | 0.60 | 1.52 | 0.79 | 1.80 |
| 4.05 | 2.16 | 0.70 | 0.76 | 1.87 | 0.85 | 1.27 | 0.63 | 1.19 | 0.70 | 1.66 |
| 4.15 | 1.92 | 0.67 | 0.81 | 1.91 | 0.83 | 1.31 | 0.66 | 0.98 | 0.68 | 1.80 |
| 4.25 | 1.68 | 0.65 | 0.93 | 1.94 | 0.82 | 1.36 | 0.69 | 0.87 | 0.63 | 1.66 |
| 4.35 | 1.38 | 0.67 | 0.98 | 2.08 | 0.85 | 1.42 | 0.72 | 0.80 | 0.58 | 1.82 |
| 4.45 | 1.32 | 0.67 | 0.97 | 2.09 | 0.88 | 1.40 | 0.77 | 0.80 | 0.55 | 1.81 |
| 4.55 | 1.20 | 0.67 | 0.96 | 2.13 | 0.92 | 1.35 | 0.79 | 0.79 | 0.58 | 1.92 |
| 4.65 | 1.29 | 0.69 | 1.01 | 2.02 | 0.94 | 1.33 | 0.84 | 0.80 | 0.55 | 2.03 |
| 4.75 | 1.19 | 0.72 | 0.98 | 1.95 | 1.01 | 1.25 | 0.85 | 0.89 | 0.57 | 2.08 |
| 4.85 | 1.19 | 0.75 | 0.99 | 1.90 | 1.05 | 1.19 | 0.83 | 0.89 | 0.58 | 2.18 |
| 4.95 | 1.26 | 0.80 | 0.96 | 1.83 | 1.10 | 1.14 | 0.82 | 0.94 | 0.61 | 2.26 |
| 5.05 | 1.27 | 0.83 | 0.94 | 1.71 | 1.12 | 1.08 | 0.82 | 0.95 | 0.61 | 2.30 |
| 5.15 | 1.32 | 0.86 | 0.91 | 1.68 | 1.17 | 1.05 | 0.82 | 1.03 | 0.63 | 2.27 |
| 5.25 | 1.45 | 0.92 | 0.94 | 1.61 | 1.16 | 1.02 | 0.80 | 1.04 | 0.66 | 2.28 |
| 5.35 | 1.40 | 0.93 | 0.84 | 1.50 | 1.17 | 0.99 | 0.79 | 1.05 | 0.69 | 2.18 |
| 5.45 | 1.44 | 0.95 | 0.80 | 1.51 | 1.18 | 0.99 | 0.78 | 1.13 | 0.70 | 2.13 |
| 5.55 | 1.40 | 0.96 | 0.83 | 1.51 | 1.17 | 0.97 | 0.77 | 1.12 | 0.72 | 2.08 |
| 5.65 | 1.36 | 0.93 | 0.78 | 1.47 | 1.14 | 0.96 | 0.79 | 1.13 | 0.74 | 1.93 |
| 5.75 | 1.40 | 0.94 | 0.79 | 1.52 | 1.13 | 0.96 | 0.78 | 1.14 | 0.77 | 1.80 |
| 5.85 | 1.39 | 0.93 | 0.77 | 1.43 | 1.10 | 0.97 | 0.78 | 1.10 | 0.79 | 1.73 |
| 5.95 | 1.46 | 0.93 | 0.77 | 1.39 | 1.07 | 0.97 | 0.79 | 1.16 | 0.83 | 1.64 |

At 1940 K:

| r (Å) | O–O | O–F | O–Fe | O–Pd | F–F | F–Fe | F–Pd | Fe–Fe | Fe–Pd | Pd–Pd |
| --- | --- | --- | --- | --- | --- | --- | --- | --- | --- | --- |
| 1.55 | 0 | 0 | 0.11 | 0 | 0 | 0.03 | 0 | 0 | 0 | 0 |
| 1.65 | 0 | 0 | 1.52 | 0.09 | 0 | 0.98 | 0 | 0 | 0 | 0 |
| 1.75 | 0 | 0 | 5.73 | 1.60 | 0 | 4.25 | 0.02 | 0 | 0 | 0 |
| 1.85 | 0 | 0 | 7.38 | 5.80 | 0 | 6.72 | 0.27 | 0 | 0 | 0 |
| 1.95 | 0 | 0 | 4.75 | 8.77 | 0.01 | 5.88 | 0.80 | 0 | 0 | 0 |
| 2.05 | 0.06 | 0.01 | 2.53 | 7.90 | 0.06 | 3.81 | 1.29 | 0 | 0 | 0 |
| 2.15 | 0.10 | 0.08 | 1.34 | 5.25 | 0.21 | 2.27 | 1.43 | 0 | 0 | 0.03 |
| 2.25 | 0.12 | 0.18 | 0.74 | 3.14 | 0.50 | 1.36 | 1.29 | 0 | 0.03 | 0.26 |
| 2.35 | 0.42 | 0.40 | 0.36 | 2.17 | 0.97 | 0.89 | 1.06 | 0.01 | 0.08 | 1.29 |
| 2.45 | 0.88 | 0.78 | 0.24 | 1.44 | 1.36 | 0.60 | 0.89 | 0.01 | 0.13 | 2.85 |
| 2.55 | 1.04 | 1.07 | 0.22 | 1.11 | 1.66 | 0.48 | 0.74 | 0.03 | 0.16 | 4.24 |
| 2.65 | 1.31 | 1.33 | 0.18 | 0.99 | 1.86 | 0.40 | 0.68 | 0.09 | 0.27 | 4.55 |
| 2.75 | 1.68 | 1.53 | 0.13 | 1.05 | 1.91 | 0.37 | 0.64 | 0.21 | 0.36 | 4.78 |
| 2.85 | 1.89 | 1.52 | 0.16 | 0.97 | 1.87 | 0.38 | 0.66 | 0.43 | 0.49 | 4.19 |
| 2.95 | 1.88 | 1.54 | 0.16 | 1.10 | 1.76 | 0.42 | 0.64 | 0.60 | 0.56 | 3.62 |
| 3.05 | 1.72 | 1.46 | 0.20 | 1.25 | 1.59 | 0.45 | 0.65 | 0.87 | 0.68 | 3.10 |
| 3.15 | 1.67 | 1.34 | 0.23 | 1.11 | 1.43 | 0.48 | 0.62 | 1.14 | 0.76 | 2.69 |
| 3.25 | 1.64 | 1.23 | 0.25 | 1.18 | 1.29 | 0.54 | 0.65 | 1.39 | 0.89 | 2.30 |
| 3.35 | 1.41 | 1.11 | 0.31 | 1.28 | 1.16 | 0.60 | 0.66 | 1.60 | 1.04 | 2.19 |
| 3.45 | 1.26 | 0.98 | 0.35 | 1.19 | 1.08 | 0.65 | 0.67 | 1.74 | 1.12 | 1.89 |
| 3.55 | 1.43 | 0.87 | 0.45 | 1.19 | 0.97 | 0.75 | 0.69 | 1.96 | 1.16 | 1.81 |
| 3.65 | 1.37 | 0.88 | 0.52 | 1.33 | 0.95 | 0.84 | 0.68 | 1.96 | 1.14 | 1.75 |
| 3.75 | 1.49 | 0.83 | 0.58 | 1.31 | 0.92 | 0.92 | 0.71 | 1.93 | 1.20 | 1.57 |
| 3.85 | 1.68 | 0.82 | 0.72 | 1.38 | 0.90 | 0.99 | 0.74 | 1.73 | 1.16 | 1.50 |
| 3.95 | 1.69 | 0.81 | 0.78 | 1.36 | 0.86 | 1.07 | 0.78 | 1.41 | 1.06 | 1.45 |
| 4.05 | 1.46 | 0.83 | 0.88 | 1.41 | 0.83 | 1.13 | 0.82 | 1.15 | 0.93 | 1.33 |
| 4.15 | 1.34 | 0.80 | 0.98 | 1.47 | 0.82 | 1.20 | 0.84 | 0.98 | 0.88 | 1.34 |
| 4.25 | 1.20 | 0.75 | 1.04 | 1.44 | 0.83 | 1.25 | 0.89 | 0.84 | 0.90 | 1.34 |
| 4.35 | 0.99 | 0.74 | 1.13 | 1.52 | 0.82 | 1.28 | 0.91 | 0.78 | 0.81 | 1.37 |
| 4.45 | 0.96 | 0.74 | 1.15 | 1.58 | 0.85 | 1.29 | 0.97 | 0.75 | 0.77 | 1.38 |
| 4.55 | 0.95 | 0.74 | 1.19 | 1.48 | 0.88 | 1.26 | 0.99 | 0.79 | 0.75 | 1.38 |
| 4.65 | 1.02 | 0.75 | 1.21 | 1.55 | 0.90 | 1.26 | 1.01 | 0.78 | 0.73 | 1.46 |
| 4.75 | 0.92 | 0.83 | 1.16 | 1.54 | 0.95 | 1.20 | 1.01 | 0.83 | 0.73 | 1.46 |
| 4.85 | 1.04 | 0.86 | 1.14 | 1.44 | 0.98 | 1.18 | 1.00 | 0.86 | 0.76 | 1.54 |
| 4.95 | 0.88 | 0.90 | 1.13 | 1.43 | 1.02 | 1.10 | 0.99 | 0.90 | 0.75 | 1.53 |
| 5.05 | 1.08 | 0.90 | 1.08 | 1.39 | 1.06 | 1.08 | 0.98 | 0.91 | 0.78 | 1.56 |
| 5.15 | 1.05 | 0.97 | 1.03 | 1.31 | 1.08 | 1.03 | 0.97 | 0.93 | 0.80 | 1.55 |
| 5.25 | 1.13 | 0.98 | 0.99 | 1.28 | 1.11 | 1.01 | 0.94 | 0.96 | 0.79 | 1.57 |
| 5.35 | 1.14 | 1.02 | 0.95 | 1.26 | 1.10 | 0.99 | 0.95 | 1.00 | 0.82 | 1.50 |
| 5.45 | 1.28 | 1.03 | 0.95 | 1.15 | 1.10 | 0.97 | 0.93 | 1.01 | 0.85 | 1.46 |
| 5.55 | 1.19 | 1.05 | 0.97 | 1.16 | 1.11 | 0.95 | 0.92 | 1.06 | 0.86 | 1.43 |
| 5.65 | 1.23 | 1.04 | 0.90 | 1.17 | 1.08 | 0.93 | 0.90 | 1.11 | 0.91 | 1.41 |
| 5.75 | 1.22 | 1.05 | 0.87 | 1.13 | 1.09 | 0.94 | 0.91 | 1.06 | 0.93 | 1.29 |
| 5.85 | 1.19 | 1.03 | 0.88 | 1.16 | 1.06 | 0.94 | 0.90 | 1.08 | 0.95 | 1.29 |
| 5.95 | 1.14 | 1.03 | 0.85 | 1.10 | 1.05 | 0.94 | 0.91 | 1.09 | 0.92 | 1.26 |

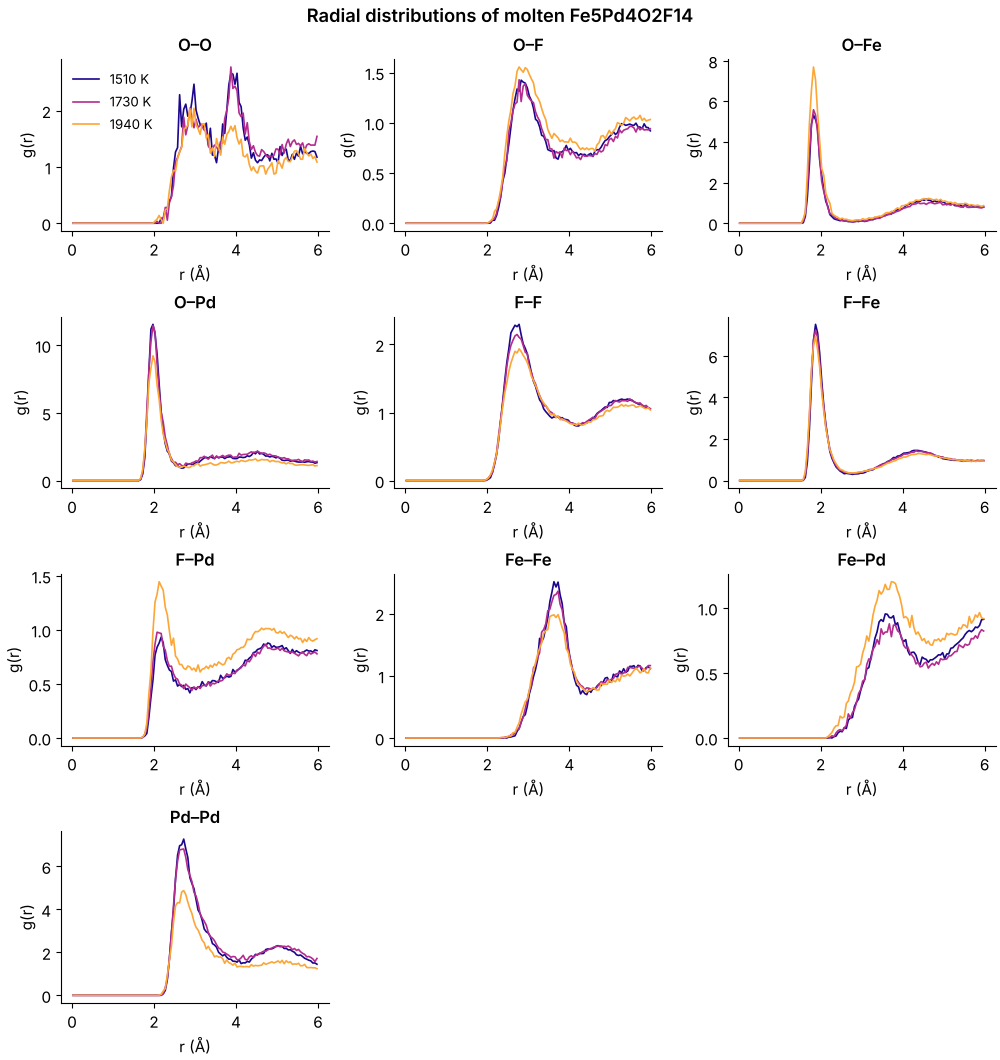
The radial distribution of each pair of elements in molten Fe5Pd4O2F14, at 1510, 1730 and 1940 K.

The number of neighbours is the integral of 4πr²ρ g(r) out to the minimum after the first peak, on the finer steps. A peak under 0.8 doesn't count, and a pair is left out unless g(r), smoothed, then falls to under 1 and under 0.6 of the peak within the range gathered.

| T (K) | Pair | Peak (Å) | Height | Minimum (Å) | Of the second round the first | Of the first round the second |
| --- | --- | --- | --- | --- | --- | --- |
| 1510 | O–F | 2.83 | 1.4 | 3.75 | 5.72 | 0.82 |
| 1730 | O–F | 2.78 | 1.4 | 4.30 | 8.18 | 1.17 |
| 1940 | O–F | 2.78 | 1.6 | 4.55 | 10.48 | 1.50 |
| 1510 | O–Fe | 1.83 | 5.3 | 2.80 | 1.05 | 0.42 |
| 1730 | O–Fe | 1.83 | 5.6 | 2.80 | 1.04 | 0.42 |
| 1940 | O–Fe | 1.83 | 7.7 | 2.80 | 1.33 | 0.53 |
| 1510 | O–Pd | 1.98 | 11.5 | 2.70 | 2.41 | 1.20 |
| 1510 | F–F | 2.78 | 2.3 | 4.20 | 11.52 | 11.52 |
| 1730 | F–F | 2.73 | 2.1 | 4.25 | 11.29 | 11.29 |
| 1940 | F–F | 2.78 | 1.9 | 4.30 | 10.48 | 10.48 |
| 1510 | F–Fe | 1.88 | 7.5 | 2.80 | 1.78 | 4.98 |
| 1730 | F–Fe | 1.88 | 7.2 | 2.85 | 1.74 | 4.87 |
| 1940 | F–Fe | 1.88 | 6.9 | 2.80 | 1.59 | 4.46 |
| 1510 | F–Pd | 2.18 | 0.9 | 2.90 | 0.44 | 1.55 |
| 1730 | F–Pd | 2.08 | 1.0 | 2.95 | 0.48 | 1.68 |
| 1940 | F–Pd | 2.12 | 1.4 | 3.15 | 0.78 | 2.73 |
| 1510 | Fe–Fe | 3.62 | 2.5 | 4.40 | 4.68 | 4.68 |
| 1730 | Fe–Fe | 3.73 | 2.4 | 4.55 | 4.84 | 4.84 |
| 1940 | Fe–Fe | 3.73 | 2.0 | 4.45 | 4.03 | 4.03 |

## Diffusion

The mean squared displacement of O, in Å²:

| Time (ps) | 1510 K | 1730 K | 1940 K |
| --- | --- | --- | --- |
| 0.1 | 0.39 | 0.48 | 0.61 |
| 0.2 | 0.70 | 0.91 | 1.19 |
| 0.3 | 0.97 | 1.31 | 1.74 |
| 0.4 | 1.21 | 1.68 | 2.28 |
| 0.7 | 1.85 | 2.71 | 3.86 |
| 1.2 | 2.79 | 4.26 | 6.43 |
| 1.9 | 4.06 | 6.38 | 9.87 |
| 3.1 | 6.13 | 9.86 | 15.29 |
| 5.0 | 9.32 | 15.38 | 23.55 |
| 7.5 | 13.66 | 22.44 | 34.05 |
| 10.0 | 17.56 | 29.03 | 44.48 |
| 12.5 | 21.03 | 35.93 | 54.92 |
| 15.0 | 24.74 | 42.46 | 65.33 |
| 17.5 | 28.42 | 48.51 | 77.05 |
| 20.0 | 32.53 | 56.73 | 89.29 |

The mean squared displacement of F, in Å²:

| Time (ps) | 1510 K | 1730 K | 1940 K |
| --- | --- | --- | --- |
| 0.1 | 0.63 | 0.76 | 0.92 |
| 0.2 | 1.14 | 1.45 | 1.87 |
| 0.3 | 1.57 | 2.09 | 2.79 |
| 0.4 | 1.97 | 2.69 | 3.68 |
| 0.7 | 3.04 | 4.41 | 6.28 |
| 1.2 | 4.68 | 7.15 | 10.51 |
| 1.9 | 6.87 | 10.83 | 16.29 |
| 3.1 | 10.49 | 17.07 | 26.14 |
| 5.0 | 16.06 | 27.02 | 41.40 |
| 7.5 | 23.19 | 39.60 | 60.94 |
| 10.0 | 30.38 | 52.62 | 80.06 |
| 12.5 | 37.17 | 65.81 | 99.80 |
| 15.0 | 44.33 | 78.72 | 119.18 |
| 17.5 | 51.59 | 92.25 | 138.54 |
| 20.0 | 59.28 | 105.56 | 157.32 |

The mean squared displacement of Fe, in Å²:

| Time (ps) | 1510 K | 1730 K | 1940 K |
| --- | --- | --- | --- |
| 0.1 | 0.27 | 0.33 | 0.40 |
| 0.2 | 0.57 | 0.73 | 0.93 |
| 0.3 | 0.84 | 1.12 | 1.48 |
| 0.4 | 1.09 | 1.50 | 2.03 |
| 0.7 | 1.74 | 2.57 | 3.69 |
| 1.2 | 2.74 | 4.29 | 6.41 |
| 1.9 | 4.04 | 6.62 | 10.20 |
| 3.1 | 6.21 | 10.58 | 16.85 |
| 5.0 | 9.69 | 17.01 | 27.52 |
| 7.5 | 13.89 | 25.21 | 40.94 |
| 10.0 | 18.02 | 33.56 | 53.74 |
| 12.5 | 22.40 | 41.47 | 66.07 |
| 15.0 | 26.72 | 48.91 | 78.16 |
| 17.5 | 31.33 | 55.45 | 90.00 |
| 20.0 | 35.70 | 61.49 | 102.76 |

The mean squared displacement of Pd, in Å²:

| Time (ps) | 1510 K | 1730 K | 1940 K |
| --- | --- | --- | --- |
| 0.1 | 0.25 | 0.28 | 0.35 |
| 0.2 | 0.61 | 0.72 | 0.98 |
| 0.3 | 0.95 | 1.17 | 1.67 |
| 0.4 | 1.27 | 1.59 | 2.38 |
| 0.7 | 2.09 | 2.80 | 4.52 |
| 1.2 | 3.32 | 4.71 | 8.10 |
| 1.9 | 4.97 | 7.14 | 13.07 |
| 3.1 | 7.63 | 11.10 | 21.74 |
| 5.0 | 11.64 | 17.13 | 35.83 |
| 7.5 | 16.66 | 24.65 | 53.37 |
| 10.0 | 21.47 | 32.09 | 70.18 |
| 12.5 | 26.01 | 38.95 | 86.77 |
| 15.0 | 30.15 | 45.19 | 103.02 |
| 17.5 | 35.05 | 50.87 | 120.09 |
| 20.0 | 39.83 | 55.97 | 137.30 |

D is a sixth of the slope between a tenth and four tenths of the run, with an error from resampling the atoms. The table has it in 10⁻⁵ cm²/s, which is a tenth of an Å²/ps.

| Element | 1510 K | 1730 K | 1940 K |
| --- | --- | --- | --- |
| O | 2.53 ± 0.26 | 4.51 ± 0.63 | 7.24 ± 0.70 |
| F | 4.77 ± 0.23 | 8.74 ± 0.35 | 12.91 ± 0.48 |
| Fe | 2.90 ± 0.23 | 4.98 ± 0.38 | 8.29 ± 0.48 |
| Pd | 3.10 ± 0.25 | 4.33 ± 0.40 | 11.21 ± 1.14 |

## Ionic conductivity

If the ions moved independently with their nominal charges, σ would be Σ N q² D / (V kT), which is 16.02 S/cm when q is in e, D in Å²/ps, V in Å³ and kT in eV. At 1510 K that is 16.02 × (36 × 2² × 0.2532 + 252 × 1² × 0.4772 + 90 × 2² × 0.2895 + 72 × 2² × 0.3096)/(7085 × 0.1301) = 6.08 S/cm. Ions that are bound in a complex move together and carry less. So the second value uses the growth of the squared total dipole, Σ q r, between 1 and 3 ps, in the place of 6 t Σ N q² D. Its error is from five blocks.

| T (K) | Independent (S/cm) | Dipole's growth over 6 t V (e²/Å ps) | Together (S/cm) |
| --- | --- | --- | --- |
| 1510 | 6.08 ± 0.23 | 4.98e-2 ± 1.57e-2 | 6.13 ± 1.93 |
| 1730 | 8.54 ± 0.32 | 9.82e-2 ± 2.20e-2 | 10.55 ± 2.37 |
| 1940 | 12.71 ± 0.49 | 1.22e-1 ± 1.61e-2 | 11.72 ± 1.54 |

## Viscosity

The viscosity is V/kT times the integral of a shear stress's correlation with itself. Five independent shear stresses were followed, each in two halves of the run, and the error is the standard error of those ten. The table has the integral in mPa s against its upper limit.

| Limit (ps) | 1510 K | 1730 K | 1940 K |
| --- | --- | --- | --- |
| 0.2 | 1.69 ± 0.12 | 1.08 ± 0.07 | 0.92 ± 0.06 |
| 0.4 | 2.07 ± 0.22 | 1.21 ± 0.12 | 0.97 ± 0.08 |
| 0.6 | 2.34 ± 0.28 | 1.22 ± 0.15 | 1.02 ± 0.09 |
| 0.8 | 2.53 ± 0.29 | 1.22 ± 0.20 | 1.15 ± 0.11 |
| 1.0 | 2.58 ± 0.32 | 1.21 ± 0.22 | 1.20 ± 0.13 |
| 1.2 | 2.58 ± 0.32 | 1.22 ± 0.24 | 1.23 ± 0.17 |
| 1.4 | 2.55 ± 0.31 | 1.24 ± 0.26 | 1.21 ± 0.17 |
| 1.6 | 2.41 ± 0.35 | 1.38 ± 0.33 | 1.29 ± 0.17 |
| 1.8 | 2.45 ± 0.39 | 1.41 ± 0.37 | 1.37 ± 0.20 |
| 2.0 | 2.39 ± 0.38 | 1.46 ± 0.40 | 1.36 ± 0.21 |
| 2.2 | 2.24 ± 0.37 | 1.68 ± 0.46 | 1.42 ± 0.21 |
| 2.4 | 2.22 ± 0.38 | 1.75 ± 0.53 | 1.44 ± 0.22 |
| 2.6 | 2.22 ± 0.36 | 1.80 ± 0.56 | 1.47 ± 0.26 |
| 2.8 | 2.19 ± 0.38 | 1.85 ± 0.59 | 1.47 ± 0.26 |
| 3.0 | 2.18 ± 0.42 | 1.95 ± 0.62 | 1.48 ± 0.28 |
| 3.2 | 2.17 ± 0.47 | 2.07 ± 0.68 | 1.44 ± 0.30 |
| 3.4 | 2.19 ± 0.52 | 2.09 ± 0.74 | 1.41 ± 0.32 |
| 3.6 | 2.20 ± 0.57 | 2.13 ± 0.76 | 1.43 ± 0.34 |
| 3.8 | 2.17 ± 0.63 | 2.22 ± 0.82 | 1.38 ± 0.33 |
| 4.0 | 2.11 ± 0.66 | 2.28 ± 0.83 | 1.30 ± 0.31 |

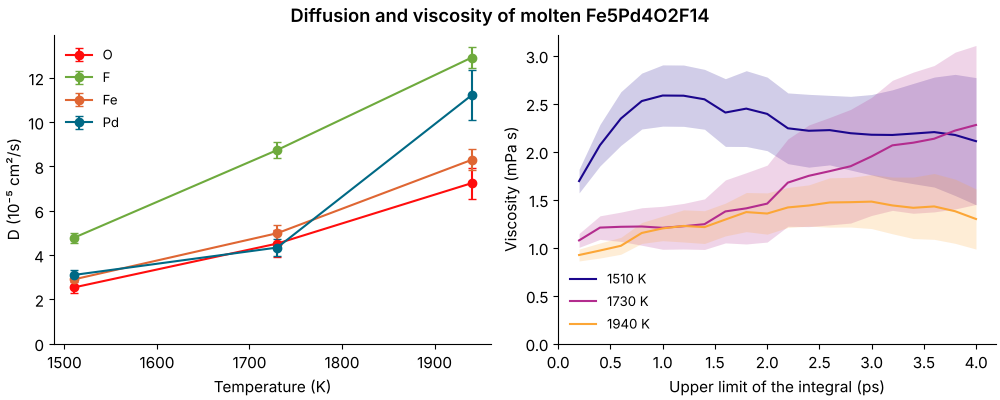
Each element's diffusion coefficient in molten Fe5Pd4O2F14 against temperature (left), and the Green–Kubo integral of its shear stress with its standard error (right). Its noise grows with the limit, so a viscosity is read from the first stretch that rises by under 15%, if there is one, and leaves out any later drift.

Noise grows with the limit, so the value taken is the mean over the first stretch, from 0.6, 1, 1.4 or 2 ps to twice that, in which the integral rises by under 15%. Half that stretch's change is added to its error in quadrature. Failing such a stretch the last is used, and gives only a lower limit if the rise is larger than the error. At 1510 K it is 2.51 ± 0.32 mPa s, from 0.6 to 1.2 ps. At 1730 K it is 1.22 ± 0.20 mPa s, from 0.6 to 1.2 ps. At 1940 K it is 1.28 ± 0.19 mPa s, from 1 to 2 ps.

In the runs of the melt the potential warned, for 21% of the configurations, that its answers are less reliable.
